# Local structure and the atoms' vibrations: RbCu2BO3, polymorph S3

The nominal charges in RbCu2BO3 are Rb +1, Cu +1, B +3 and O -2.

The phonons here are calculated in the learned interatomic potential that was used for the structure search.

Total scattering and X-ray absorption fine structure see distances between atoms, blurred by vibration. Neighbours tend to move together, so the blur is less than their separate motions would give. For two atoms joined by the unit vector d, the mean square relative displacement is σ² = d·U₁·d + d·U₂·d − 2⟨(d·u₁)(d·u₂)⟩, where U is an atom's own mean square displacement and the last term is summed over all the phonons with their phases.

## Polymorph S3

The phonons are the learned potential's, from a supercell of 2548 atoms and a mesh of 10×10×6 wave vectors. Distances are those of its static structure, with no thermal expansion.

### Near contacts

Each row is a set of contacts that symmetry makes equal, in the first shell of its two elements. Two elements are listed if their shortest distance is within 1.25 times the larger of their nearest-neighbour distances. A shell ends at the widest gap in their distances that begins within 1.35 times the shortest. σ² is in Å². The last column is the share of the two atoms' separate motion at 300 K that their moving together removes.

| Pair | Length (Å) | In the primitive cell | σ² at 20 K | σ² at 100 K | σ² at 200 K | σ² at 300 K | σ² at 450 K | σ² at 600 K | Correlation |
| --- | --- | --- | --- | --- | --- | --- | --- | --- | --- |
| B–O | 1.356 | 4 | 0.0020 | 0.0020 | 0.0021 | 0.0021 | 0.0022 | 0.0023 | 89% |
| B–O | 1.365 | 4 | 0.0021 | 0.0021 | 0.0021 | 0.0021 | 0.0022 | 0.0024 | 88% |
| B–O | 1.406 | 4 | 0.0023 | 0.0023 | 0.0023 | 0.0024 | 0.0025 | 0.0028 | 87% |
| Cu–O | 1.808 | 4 | 0.0020 | 0.0020 | 0.0022 | 0.0024 | 0.0030 | 0.0036 | 89% |
| Cu–O | 1.811 | 4 | 0.0020 | 0.0021 | 0.0022 | 0.0024 | 0.0030 | 0.0036 | 89% |
| Cu–O | 1.819 | 4 | 0.0020 | 0.0021 | 0.0022 | 0.0025 | 0.0030 | 0.0036 | 89% |
| Cu–O | 1.830 | 4 | 0.0021 | 0.0021 | 0.0023 | 0.0026 | 0.0032 | 0.0039 | 88% |
| Rb–O | 2.817 | 8 | 0.0058 | 0.0075 | 0.0117 | 0.0165 | 0.0240 | 0.0316 | 68% |
| Rb–O | 2.826 | 8 | 0.0059 | 0.0077 | 0.0120 | 0.0169 | 0.0246 | 0.0324 | 67% |

Where a shell is narrow, a measurement sees its thermal σ² and the static variance of its lengths added together. By kind, and split at any gap of over 0.2 Å, these are:

| Pair | Contacts in the primitive cell | Mean length (Å) | Static variance (Å²) | Thermal σ² at 20 K (Å²) | At 300 K | Range of lengths (Å) | Range of σ² at 300 K |
| --- | --- | --- | --- | --- | --- | --- | --- |
| B–O | 12 | 1.376 | 0.0005 | 0.0021 | 0.0022 | 1.356 to 1.406 | 0.0021 to 0.0024 |
| Cu–O | 16 | 1.817 | 0.0001 | 0.0020 | 0.0025 | 1.808 to 1.830 | 0.0024 to 0.0026 |
| Rb–O | 16 | 2.822 | 0.0000 | 0.0059 | 0.0167 | 2.817 to 2.826 | 0.0165 to 0.0169 |

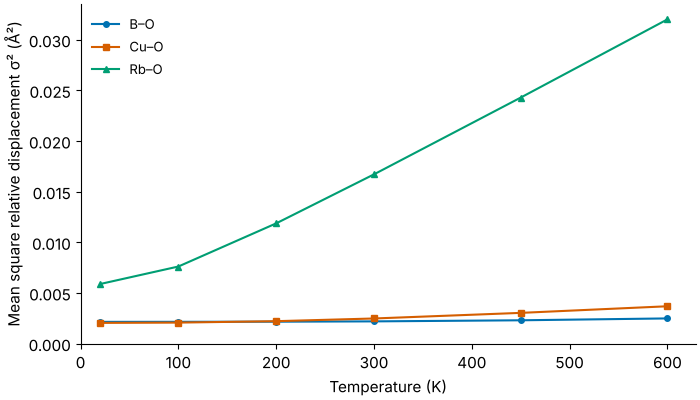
The mean σ² of each kind of near contact in S3. A stiff bond has a small value that rises slowly.

### Pair distribution

Every pair within 13.5 Å adds a Gaussian of variance σ² at its distance. With ρᵢⱼ(r) the pairs of two elements per Å and per atom, each counted from both of its atoms, ρ the atoms per Å³ and w an element's weight, G(r) = Σ wᵢ·wⱼ·ρᵢⱼ(r)/(⟨w⟩²·r) − 4πr·ρ. Here ρ = 1/17.530. For X-rays w is taken as the atomic number, and for neutrons it is the natural element's scattering length in pymatgen's table. At 300 K, in 1/Å²:

| r (Å) | X-rays | neutrons |
| --- | --- | --- |
| 1.20 | −0.86 | −0.85 |
| 1.30 | −0.71 | 0.37 |
| 1.40 | −0.48 | 2.03 |
| 1.50 | −1.04 | −0.87 |
| 1.60 | −1.15 | −1.15 |
| 1.70 | −0.95 | −0.84 |
| 1.80 | 2.22 | 3.80 |
| 1.90 | −0.45 | −0.04 |
| 2.00 | −1.43 | −1.43 |
| 2.10 | −1.51 | −1.51 |
| 2.20 | −1.57 | −1.56 |
| 2.30 | −1.45 | −0.87 |
| 2.40 | −1.25 | 0.13 |
| 2.50 | −1.66 | −1.46 |
| 2.60 | −1.50 | −1.51 |
| 2.70 | −0.73 | −0.76 |
| 2.80 | 0.84 | 1.10 |
| 2.90 | 1.59 | 1.83 |
| 3.00 | 0.23 | −0.04 |
| 3.10 | −0.70 | −0.70 |
| 3.20 | −0.69 | −0.67 |
| 3.30 | −0.11 | −0.73 |
| 3.40 | 1.33 | −0.31 |
| 3.50 | 3.09 | 0.70 |
| 3.60 | 3.71 | 1.65 |
| 3.70 | 2.36 | 0.84 |
| 3.80 | 0.36 | −0.61 |
| 3.90 | −0.89 | −1.31 |
| 4.00 | −1.01 | −1.07 |
| 4.10 | −0.09 | 0.25 |
| 4.20 | −0.50 | −0.41 |
| 4.30 | −0.89 | −0.72 |
| 4.40 | −0.85 | −0.05 |
| 4.50 | −0.74 | 0.95 |
| 4.60 | −0.75 | 1.47 |
| 4.70 | −0.87 | 0.72 |
| 4.80 | −0.48 | 0.17 |
| 4.90 | 0.48 | 0.56 |
| 5.00 | 1.01 | 1.00 |
| 5.10 | 0.67 | 0.76 |
| 5.20 | 0.18 | 0.19 |
| 5.30 | 0.01 | −0.25 |
| 5.40 | −0.14 | −0.61 |
| 5.50 | −0.44 | −0.92 |
| 5.60 | −0.47 | −0.83 |
| 5.70 | −0.07 | −0.14 |
| 5.80 | −0.22 | 0.47 |
| 5.90 | −0.38 | 0.74 |
| 6.00 | −0.21 | 0.18 |
| 6.10 | 0.29 | 0.00 |
| 6.20 | 0.65 | 0.31 |
| 6.30 | 0.54 | 0.50 |
| 6.40 | 0.21 | 0.35 |
| 6.50 | −0.09 | −0.10 |
| 6.60 | −0.24 | −0.57 |
| 6.70 | −0.28 | −0.82 |
| 6.80 | −0.15 | −0.73 |
| 6.90 | 0.27 | −0.17 |
| 7.00 | 0.82 | 0.52 |
| 7.10 | 1.08 | 0.90 |
| 7.20 | 0.74 | 0.93 |
| 7.30 | 0.01 | 0.60 |
| 7.40 | −0.47 | 0.19 |
| 7.50 | −0.29 | −0.03 |
| 7.60 | 0.26 | −0.06 |
| 7.70 | 0.37 | −0.36 |
| 7.80 | −0.08 | −0.93 |
| 7.90 | −0.60 | −1.31 |
| 8.00 | −1.06 | −1.40 |

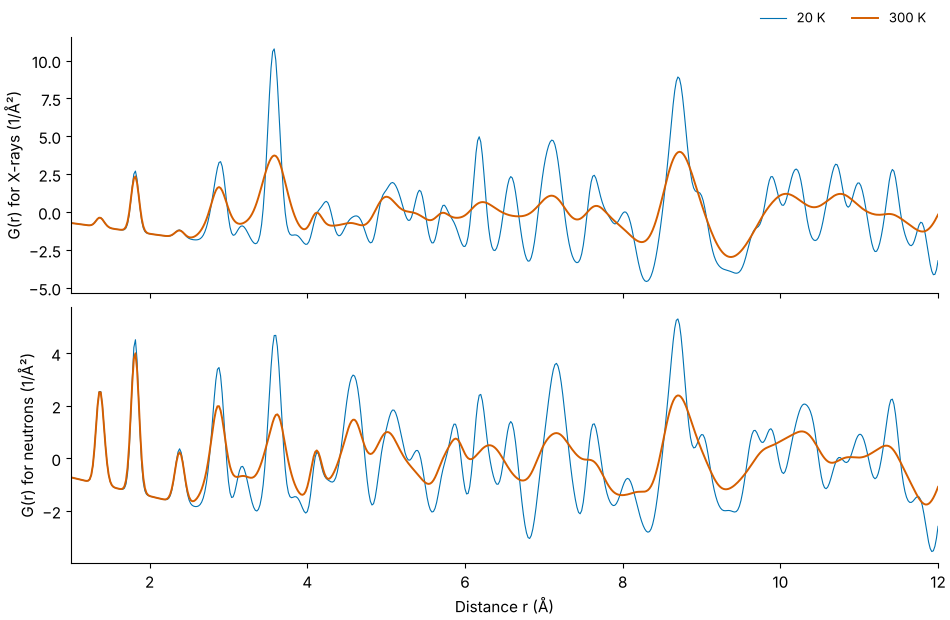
The reduced pair distribution function of S3 at 20 and 300 K, weighted for X-rays and for neutrons. The peaks' widths come from harmonic vibration alone, with no instrument's blur.

### Kinetic energies and isotopes

An atom's kinetic energy K is half of its share of every mode's energy, and its mean force constant is its mass times its mean square angular frequency. K exceeds the classical 3kT/2 by an amount that, when hot, goes as the force constant over the mass, so among one element's sites the stiffest draws the heavy isotopes most. Modes too soft to count elsewhere are given their classical energy here. For a nominal isotope one unit heavier than the element's mean mass m, whether or not it has one, ln β = (K/kT − 3/2)/(m + 1), to first order in the mass. For the first site below at 300 K that is (89.246/25.852 − 1.5)/(10.81 + 1) = 165.30×10⁻³. Between two phases at equilibrium the difference of their 1000 ln β is the vibrational part of the fractionation, per thousand. In the heaviest elements the nucleus's size matters more.

| Element | Atoms | Nearest neighbour (Å) | K at 20 K (meV) | K at 300 K | K at 600 K | Force constant (N/m) | 1000 ln β at 300 K | At 600 K |
| --- | --- | --- | --- | --- | --- | --- | --- | --- |
| B | 4 | 1.356 | 83.514 | 89.246 | 109.691 | 623 | 165.30 | 52.63 |
| O | 4 | 1.365 | 46.770 | 60.538 | 90.486 | 356 | 49.52 | 14.71 |
| O | 4 | 1.406 | 49.261 | 62.680 | 91.582 | 382 | 54.39 | 15.96 |
| O | 4 | 1.356 | 46.634 | 60.732 | 90.701 | 364 | 49.96 | 14.96 |
| Cu | 2 | 1.819 | 16.297 | 42.507 | 79.554 | 207 | 2.23 | 0.60 |
| Cu | 2 | 1.808 | 16.501 | 42.700 | 79.664 | 219 | 2.35 | 0.63 |
| Cu | 4 | 1.811 | 16.297 | 42.503 | 79.551 | 207 | 2.23 | 0.60 |
| Rb | 4 | 2.817 | 7.607 | 39.376 | 77.857 | 41 | 0.27 | 0.07 |

## Limits

As a test, six supercells were drawn from the harmonic phonons' own distribution of displacements, with zero-point motion. This is the rms force that the harmonic constants miss in them, as a share of the whole, at the first of 100, 300 and 600 K where it passes 40%. The test's supercell is smaller than the phonons', and has harmonic constants of its own. A large share need not shift an element's mean frequency much.

| T (K) | All atoms of S3 | B | O | Cu | Rb |
| --- | --- | --- | --- | --- | --- |
| 600 | 44% | 32% | 51% | 37% | 51% |

The motion is harmonic, so the peaks are symmetric. These values have no error bar of their own. For these phonons DFT's structure of S3 was relaxed afresh in the learned potential, which changed it by 9.4% in volume and up to 0.71 Å in an atom's place. The phonons are those of the result, which can differ from the search's structure too. With the force constants interpolated between the supercell's own wave vectors, S3 has imaginary modes down to 0.34i THz, which are left out of any sum that meets them. At q = (−1/13, 0, 3/13) in the conventional cell's reciprocal axes, interpolation gives 0.34i THz, and a supercell that holds that wave vector gives 0.34 THz. So that mode is an artefact of the interpolation. False softness tends to overstate the atoms' thermal motion, and makes other values that hang on the lowest modes less sure. In S3 44% of the rms force at 600 K isn't harmonic, so its values at that temperature and above are rough. No separate long-range electric term is added to the phonons, so the splitting of longitudinal from transverse optical modes is missing at Γ and rough near it. Neutrons are strongly absorbed by natural B, and that absorption is left out.
